# Isotope shifts of the vibrations: NaB4SbF16, polymorph S81

The nominal charges in NaB4SbF16 are Na +1, B +3, Sb +3 and F -1.

The modes are from r²SCAN+rVV10, in our DFT code.

Changing an isotope changes the masses and leaves the force constants alone, so the shifts show which atoms each line belongs to. The dynamical matrix was built again from the force constants that were calculated for the vibrations at Γ, with each of the elements below in turn given another mass, and modes were paired by the overlap of their eigenvectors. A star marks a pair whose squared overlap is under 0.7, where the new mass mixes neighbouring modes and the shift means little. The masses are physical constants.

| Element | Usual mass (amu) | Substituted mass (amu) |
| --- | --- | --- |
| B | 10.810 | 10.013 |
| Sb | 121.760 | 122.904 |

| cm⁻¹ | Symmetry | B's share (%), and shift with ¹⁰B (cm⁻¹) | Sb's share (%), and shift with ¹²³Sb (cm⁻¹) |
| --- | --- | --- | --- |
| 31.1 | Ag | 5, 0.06 | 9, -0.01 |
| 46.7 | Ag | 3, 0.05 | 14, -0.03 |
| 50.9 | Au | 4, 0.07 | 11, -0.03 |
| 52.1 | Ag | 3, 0.05 | 25, -0.06 |
| 55.5 | Au | 4, 0.09 | 12, -0.03 |
| 56.4 | Au | 4, 0.08 | 1, 0.00 |
| 61.0 | Au | 6, 0.14 | 1, 0.00 |
| 61.7 | Ag | 5, 0.11 | 11, -0.03 |
| 64.2 | Ag | 3, 0.07 | 21, -0.06 |
| 65.6 | Ag | 7, 0.17 | 2, -0.01 |
| 69.7 | Au | 4, 0.10 | 13, -0.04 |
| 72.0 | Ag | 8, 0.21 | 10, -0.03 |
| 75.1 | Ag | 6, 0.17 | 22, -0.08 |
| 79.2 | Au | 4, 0.13 | 16, -0.06 |
| 81.0 | Ag | 5, 0.16 | 26, -0.10 |
| 83.7 | Ag | 7, 0.22 | 3, -0.01 |
| 83.9 | Au | 6, 0.18 | 14, -0.06 |
| 85.7 | Au | 6, 0.20 | 6, -0.02 |
| 88.0 | Ag | 9, 0.28 | 7, -0.03 |
| 92.2 | Au | 3, 0.10 | 2, -0.01 |
| 94.3 | Ag | 4, 0.14 | 24, -0.11 |
| 95.8 | Au | 7, 0.23 | 10, -0.04 |
| 97.5 | Au | 6, 0.21 | 4, -0.02 |
| 98.1 | Ag | 5, 0.19 | 4, -0.02 |
| 101.5 | Ag | 7, 0.27 | 11, -0.05 |
| 104.1 | Au | 6, 0.21 | 12, -0.06 |
| 111.2 | Ag | 7, 0.28 | 12, -0.06 |
| 112.2 | Au | 4, 0.17 | 21, -0.11 |
| 113.2 | Au | 6, 0.27 | 1, 0.00 |
| 114.1 | Ag | 6, 0.25 | 1, 0.00 |
| 120.1 | Ag | 4, 0.20 | 3, -0.02 |
| 122.8 | Au | 4, 0.19 | 10, -0.06 |
| 128.6 | Ag | 4, 0.19 | 7, -0.04 |
| 132.0 | Au | 5, 0.22 | 7, -0.04 |
| 135.1 | Ag | 6, 0.31 | 2, -0.01 |
| 138.0 | Au | 6, 0.30 | 12, -0.08 |
| 141.8 | Ag | 4, 0.23 | 15, -0.10 |
| 142.6 | Au | 6, 0.29 | 12, -0.08 |
| 150.7 | Ag | 7, 0.37 | 0, 0.00 |
| 155.3 | Au | 6, 0.34 | 4, -0.03 |
| 157.9 | Ag | 4, 0.24 | 4, -0.03 |
| 163.8 | Au | 1, 0.05 | 9, -0.07 |
| 165.5 | Ag | 2, 0.13 | 10, -0.08 |
| 173.4 | Ag | 5, 0.31 | 8, -0.07 |
| 174.9 | Au | 2, 0.10 | 3, -0.02 |
| 179.8 | Au | 3, 0.20 | 6, -0.05 |
| 185.9 | Ag | 4, 0.26 | 1, -0.01 |
| 192.3 | Au | 2, 0.14 | 3, -0.02 |
| 196.1 | Ag | 2, 0.18 | 1, -0.01 |
| 203.4 | Au | 2, 0.13 | 1, -0.01 |
| 207.1 | Ag | 3, 0.23 | 4, -0.04 |
| 211.9 | Au | 3, 0.20 | 4, -0.04 |
| 212.4 | Ag | 2, 0.14 | 4, -0.04 |
| 221.3 | Au | 11, 0.93 | 3, -0.03 |
| 240.0 | Au | 6, 0.53 | 8, -0.09 |
| 242.0 | Ag | 10, 0.90 | 4, -0.04 |
| 250.5 | Ag | 4, 0.39 | 12, -0.14 |
| 267.6 | Au | 3, 0.30 | 1, -0.01 |
| 275.7 | Ag | 4, 0.39 | 1, -0.01 |
| 278.8 | Ag | 3, 0.26 | 0, 0.00 |
| 280.5 | Au | 4, 0.46 | 1, -0.01 |
| 330.7 | Au | 0, 0.04 | 0, 0.00 |
| 337.7 | Ag | 1, 0.07 | 0, -0.01 |
| 340.1 | Ag | 1, 0.07 | 0, 0.00 |
| 341.6 | Au | 1, 0.08 | 0, 0.00 |
| 354.4 | Au | 0, 0.02 | 0, 0.00 |
| 355.0 | Au | 0, 0.01 | 0, 0.00 |
| 359.1 | Ag | 1, 0.08 | 0, 0.00 |
| 361.8 | Ag | 0, 0.04 | 0, 0.00 |
| 385.6 | Au | 5, 0.73 | 2, -0.03 |
| 388.1 | Ag | 3, 0.36 | 2, -0.04 |
| 396.7 | Au | 4, 0.54 | 2, -0.03 |
| 400.9 | Ag | 3, 0.47 | 1, -0.01 |
| 447.4 | Au | 11, 1.70 | 0, 0.00 |
| 453.9 | Ag | 8, 1.24 | 0, -0.01 |
| 464.8 | Au | 18, 2.91 | 0, 0.00 |
| 465.1 | Ag | 15, 2.47 | 0, -0.01 |
| 477.8 | Au | 15, 2.53 | 0, 0.00 |
| 480.6 | Ag | 11, 1.98 | 0, 0.00 |
| 493.6 | Au | 27, 4.86 | 0, 0.00 |
| 497.3 | Au | 10, 1.82 | 0, 0.00 |
| 497.5 | Ag | 18, 2.48 | 0, 0.00 |
| 499.2 | Ag | 19, 4.30* | 0, 0.00 |
| 500.9 | Ag | 8, 1.31 | 0, 0.00 |
| 502.7 | Au | 11, 2.39 | 0, 0.00 |
| 509.9 | Au | 10, 1.98 | 0, 0.00 |
| 510.3 | Ag | 9, 1.64 | 0, 0.00 |
| 512.1 | Au | 10, 1.84 | 0, 0.00 |
| 514.7 | Ag | 11, 2.09 | 0, 0.00 |
| 518.2 | Au | 9, 1.78 | 0, 0.00 |
| 520.0 | Ag | 10, 1.88 | 0, 0.00 |
| 537.0 | Ag | 7, 1.32 | 0, -0.01 |
| 539.6 | Au | 5, 1.08 | 0, 0.00 |
| 541.5 | Ag | 9, 1.77 | 0, 0.00 |
| 542.9 | Au | 9, 1.73 | 0, 0.00 |
| 565.1 | Au | 22, 5.32 | 0, 0.00 |
| 575.8 | Ag | 31, 7.61 | 0, -0.01 |
| 628.1 | Au | 51, 12.10 | 2, -0.05 |
| 637.1 | Ag | 53, 12.71 | 1, -0.04 |
| 664.2 | Ag | 2, 0.51 | 12, -0.37 |
| 664.8 | Au | 3, 1.01 | 12, -0.37 |
| 724.2 | Ag | 33, 8.28 | 0, -0.01 |
| 725.8 | Au | 28, 7.16 | 0, -0.01 |
| 740.9 | Au | 14, 3.53 | 0, 0.00 |
| 747.0 | Ag | 11, 3.02 | 0, 0.00 |
| 826.9 | Au | 12, 3.76 | 0, 0.00 |
| 829.8 | Ag | 12, 3.92 | 0, 0.00 |
| 860.5 | Au | 27, 9.06 | 0, -0.01 |
| 864.4 | Ag | 40, 11.91 | 0, 0.00 |
| 876.9 | Ag | 40, 16.79 | 1, -0.02 |
| 888.6 | Au | 53, 19.92 | 0, -0.02 |
| 972.4 | Au | 69, 26.81 | 0, 0.00 |
| 977.5 | Ag | 71, 27.82 | 0, 0.00 |
| 1050.2 | Ag | 80, 32.84 | 0, -0.01 |
| 1057.6 | Au | 77, 32.15 | 0, 0.00 |
| 1081.2 | Ag | 76, 32.44 | 0, 0.00 |
| 1081.5 | Au | 78, 33.34 | 0, -0.01 |
| 1177.4 | Au | 76, 35.34 | 0, 0.00 |
| 1184.5 | Ag | 76, 35.47 | 0, 0.00 |
| 1186.8 | Au | 77, 36.00 | 0, 0.00 |
| 1202.3 | Ag | 77, 36.54 | 0, 0.00 |
| 1221.2 | Au | 77, 37.15 | 0, 0.00 |
| 1231.7 | Ag | 77, 37.32 | 0, 0.00 |
| 1239.0 | Au | 77, 37.41 | 0, 0.00 |
| 1242.2 | Ag | 77, 37.46 | 0, 0.00 |
| 1272.2 | Au | 77, 38.30 | 0, 0.00 |
| 1282.8 | Ag | 77, 39.02 | 0, 0.00 |
| 1292.4 | Ag | 77, 38.98 | 0, 0.00 |
| 1321.3 | Au | 77, 39.74 | 0, 0.00 |

For a small change of mass, or a mode that the element dominates, and unless the mode mixes with a near one of its own symmetry, a shift is close to ω[√(1 − s(1 − m/m′)) − 1], where m and m′ are the two masses and s is the element's share of the kinetic energy. That is exact for a diatomic molecule, and for any mode to first order in the change of mass. For the mode at 1321 cm⁻¹ (Au) with ¹⁰B that is 1321.3 × [√(1 − 0.766 × -0.0796) − 1] = 39.69 cm⁻¹, against 39.74 from the whole matrix. The shifts are harmonic, and leave out the change of volume and the disorder of a mixture of isotopes.

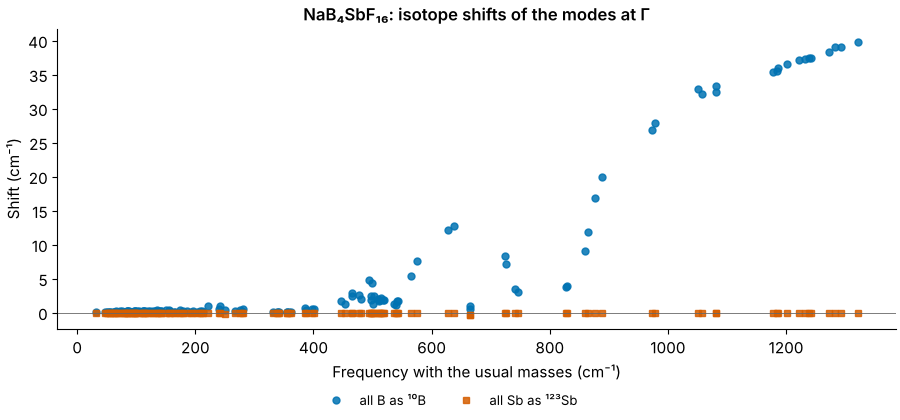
How far each real mode at Γ of polymorph S81 of NaB4SbF16 moves when all atoms of one element are given another isotope's mass.
